# Compression and biaxial strain: Si4SnPbO12, polymorph F1

The nominal charges in Si4SnPbO12 are Si +4, Sn +4, Pb +4 and O -2.

## Compression and biaxial strain of Si4SnPbO12, polymorph F1

The elastic constants hold for small strains. These calculations go further, to see how the crystal stiffens under pressure, which of its bonds give way, and what it would cost to hold it to a substrate. They also follow its gap.

The values are for this polymorph's structure F1-1.

### The set-up

The settings and the unstrained structure are those of the elastic constants: VASP with plane waves up to 600 eV and r²SCAN+rVV10, in a cell of 18 atoms with a 4×4×2 k-mesh. There is no spin polarisation or spin–orbit coupling. Normal stresses first have the finite basis's offset taken off, which the strained cells put at 0.302 GPa, with tension positive, times the unstrained volume over the cell's own. The unstrained cell keeps a stress of -0.032 -0.032 -0.050 0.000 0.000 0.000 GPa, with tension positive and in the order xx, yy, zz, yz, xz, xy. All pressures, stresses and energies here are counted from the unstrained cell's. A gap is the least over the k-mesh and the two k-points at which an earlier k-mesh had its band edges, so an edge that moved elsewhere, or to another k-point that was equivalent before the strain, would be missed. The k-points are in the calculated cell's reciprocal vectors. A relaxation starts from a guess in the open learned potential PET-OMat, as far as that stays near the start, and DFT takes it to forces under 10 meV/Å, or 20 after eight points. One that doesn't get there may end by repeating its best geometry. For each point the listings have VASP's last cycle, its energy in eV and its stress, and then the largest force. The stress is in kbar, in the order xx, yy, zz, xy, yz, zx, and is positive in compression, so a tenth of the mean of the first three is a pressure in GPa. The unstrained cell's last point was:

```
DAV:   5    -0.228467105437E+03    0.69531E-06   -0.10699E-07   888   0.442E-03
   1 F= -.22846711E+03 E0= -.22846711E+03  d E =-.992488E-73
  in kB      -2.70468    -2.70468    -2.52794    -0.00000     0.00000     0.00000
```

The levels, in eV, are:

```
on the mesh  k = 0.2500 0.0000 0.0000  highest filled 5.9236  lowest empty 8.8541
on the mesh  k = 0.0000 0.0000 0.0000  highest filled 5.7732  lowest empty 8.1978
at an edge   k = 0.2500 0.0000 0.0000  highest filled 5.9237  lowest empty 8.8541
at an edge   k = 0.0000 0.0000 0.0000  highest filled 5.7732  lowest empty 8.1978
```

The gap is 8.1978 − 5.9237 = 2.2741 eV.

### Under pressure

At each pressure the cell and the atoms relax to the least enthalpy, E + PV. The cell keeps its atoms and whatever symmetry it has, so a transition that needs a larger or less symmetric one would not show. Space groups are those found within 0.01 Å.

At a target of -3.00 GPa the points were:

```
point 1
DAV:   8    -0.228447421473E+03    0.49530E-06   -0.10376E-06  1096   0.293E-02
   1 F= -.22844742E+03 E0= -.22844742E+03  d E =-.269384-124
  in kB     -32.08282   -32.08282   -31.99648    -0.00000     0.00000     0.00000
  largest force 3.8 meV/Å
```

The last point's cell, positions and forces are:

```
  volume of cell :      170.40
      direct lattice vectors                 reciprocal lattice vectors
     4.691395079  0.000000029  0.000000000     0.213156210  0.123065797 -0.000000000
    -2.345697565  4.062867303  0.000000000    -0.000000002  0.246131592  0.000000000
     0.000000000  0.000000000  8.939921200     0.000000000 -0.000000000  0.111857809

 POSITION                                       TOTAL-FORCE (eV/Angst)
 -----------------------------------------------------------------------------------
      0.84728      1.46753      7.71594         0.000865      0.001498     -0.003323
     -1.49842      2.59534      7.71594         0.000865     -0.001498     -0.003323
      2.99684      0.00000      7.71594        -0.001729     -0.000000     -0.003323
      2.93084      0.00000      3.15978        -0.002310     -0.000000     -0.002047
      0.88028      1.52469      3.15978         0.001155      0.002001     -0.002047
     -1.46542      2.53818      3.15978         0.001155     -0.002001     -0.002047
      1.49842      2.59534      1.22399        -0.000865     -0.001498      0.003323
     -0.84728      1.46753      1.22399        -0.000865      0.001498      0.003323
      1.69456      0.00000      1.22399         0.001729      0.000000      0.003323
      1.76056      0.00000      5.78014         0.002310      0.000000      0.002047
      1.46542      2.53818      5.78014        -0.001155     -0.002001      0.002047
     -0.88028      1.52469      5.78014        -0.001155      0.002001      0.002047
      2.34570      1.35429      6.75234         0.000000     -0.000000      0.000888
     -0.00000      2.70858      2.18758         0.000000      0.000000     -0.000888
     -0.00000      2.70858      6.75234         0.000000      0.000000      0.000888
      2.34570      1.35429      2.18758         0.000000     -0.000000     -0.000888
      0.00000      0.00000      0.00000         0.000000      0.000000      0.000000
      0.00000      0.00000      4.46996         0.000000      0.000000      0.000000
 -----------------------------------------------------------------------------------
    total drift:                                0.000000      0.000000      0.000000
```

The levels, in eV, are:

```
on the mesh  k = 0.2500 0.0000 0.0000  highest filled 5.7645  lowest empty 8.5359
on the mesh  k = 0.0000 0.0000 0.0000  highest filled 5.6106  lowest empty 7.8666
at an edge   k = 0.2500 0.0000 0.0000  highest filled 5.7643  lowest empty 8.5362
at an edge   k = 0.0000 0.0000 0.0000  highest filled 5.6105  lowest empty 7.8669
```

The gap is 7.8666 − 5.7645 = 2.1021 eV.

At a target of 3.00 GPa the points were:

```
point 1
DAV:   8    -0.228448276133E+03   -0.79754E-07   -0.93800E-07  1088   0.279E-02
   1 F= -.22844828E+03 E0= -.22844828E+03  d E =-.216085E-39
  in kB      26.72946    26.72946    27.35278    -0.00000    -0.00000    -0.00000
  largest force 4.1 meV/Å
```

The last point's cell, positions and forces are:

```
  volume of cell :      166.26
      direct lattice vectors                 reciprocal lattice vectors
     4.659804565 -0.000000000  0.000000000     0.214601275  0.123900104 -0.000000000
    -2.329902283  4.035509130  0.000000000     0.000000000  0.247800208 -0.000000000
     0.000000000  0.000000000  8.841676500    -0.000000000 -0.000000000  0.113100722

 POSITION                                       TOTAL-FORCE (eV/Angst)
 -----------------------------------------------------------------------------------
      0.84179      1.45802      7.63537         0.000201      0.000347      0.000027
     -1.48811      2.57749      7.63537         0.000201     -0.000347      0.000027
      2.97623     -0.00000      7.63537        -0.000401      0.000000      0.000027
      2.91173     -0.00000      3.13554        -0.002448      0.000000     -0.003326
      0.87404      1.51388      3.13554         0.001224      0.002120     -0.003326
     -1.45587      2.52163      3.13554         0.001224     -0.002120     -0.003326
      1.48811      2.57749      1.20630        -0.000201     -0.000347     -0.000027
     -0.84179      1.45802      1.20630        -0.000201      0.000347     -0.000027
      1.68358     -0.00000      1.20630         0.000401     -0.000000     -0.000027
      1.74807     -0.00000      5.70614         0.002448     -0.000000      0.003326
      1.45587      2.52163      5.70614        -0.001224     -0.002120      0.003326
     -0.87404      1.51388      5.70614        -0.001224      0.002120      0.003326
      2.32990      1.34517      6.67566        -0.000000     -0.000000     -0.001386
      0.00000      2.69034      2.16602        -0.000000     -0.000000      0.001386
      0.00000      2.69034      6.67566        -0.000000     -0.000000     -0.001386
      2.32990      1.34517      2.16602        -0.000000     -0.000000      0.001386
      0.00000      0.00000      0.00000        -0.000000     -0.000000     -0.000000
      0.00000      0.00000      4.42084        -0.000000     -0.000000     -0.000000
 -----------------------------------------------------------------------------------
    total drift:                               -0.000000      0.000000      0.000000
```

The levels, in eV, are:

```
on the mesh  k = 0.2500 0.0000 0.0000  highest filled 6.0769  lowest empty 9.1605
on the mesh  k = 0.0000 0.0000 0.0000  highest filled 5.9299  lowest empty 8.5162
at an edge   k = 0.2500 0.0000 0.0000  highest filled 6.0769  lowest empty 9.1607
at an edge   k = 0.0000 0.0000 0.0000  highest filled 5.9298  lowest empty 8.5164
```

The gap is 8.5162 − 6.0769 = 2.4393 eV.

At a target of 7.00 GPa the points were:

```
point 1
DAV:   8    -0.228371379694E+03   -0.38770E-07   -0.84266E-07  1080   0.268E-02
   1 F= -.22837138E+03 E0= -.22837138E+03  d E =-.785910E-52
  in kB      65.94298    65.94298    67.34937     0.00000    -0.00000     0.00000
  largest force 9.5 meV/Å
point 2
DAV:   5    -0.228369929902E+03   -0.60845E-06   -0.49077E-06  1560   0.234E-02
   1 F= -.22836993E+03 E0= -.22836993E+03  d E =-.145778E-13
  in kB      67.29071    67.29071    67.47595    -0.00000     0.00000    -0.00000
  largest force 2.1 meV/Å
```

The last point's cell, positions and forces are:

```
  volume of cell :      163.76
      direct lattice vectors                 reciprocal lattice vectors
     4.639856534  0.000000029  0.000000000     0.215523904  0.124432786 -0.000000000
    -2.319928292  4.018233614  0.000000000    -0.000000002  0.248865569  0.000000000
     0.000000000  0.000000000  8.783296700     0.000000000 -0.000000000  0.113852467

 POSITION                                       TOTAL-FORCE (eV/Angst)
 -----------------------------------------------------------------------------------
      0.83841      1.45218      7.58788        -0.000317     -0.000549      0.000631
     -1.48151      2.56606      7.58788        -0.000317      0.000549      0.000631
      2.96303      0.00000      7.58788         0.000634      0.000000      0.000631
      2.89924      0.00000      3.12058         0.000977      0.000000      0.001813
      0.87031      1.50742      3.12058        -0.000489     -0.000846      0.001813
     -1.44962      2.51081      3.12058        -0.000489      0.000846      0.001813
      1.48151      2.56606      1.19542         0.000317      0.000549     -0.000631
     -0.83841      1.45218      1.19542         0.000317     -0.000549     -0.000631
      1.67683      0.00000      1.19542        -0.000634     -0.000000     -0.000631
      1.74062      0.00000      5.66272        -0.000977     -0.000000     -0.001813
      1.44962      2.51081      5.66272         0.000489      0.000846     -0.001813
     -0.87031      1.50742      5.66272         0.000489     -0.000846     -0.001813
      2.31993      1.33941      6.63048         0.000000      0.000000     -0.000509
     -0.00000      2.67882      2.15282        -0.000000     -0.000000      0.000509
     -0.00000      2.67882      6.63048        -0.000000     -0.000000     -0.000509
      2.31993      1.33941      2.15282         0.000000      0.000000      0.000509
      0.00000      0.00000      0.00000         0.000000      0.000000      0.000000
      0.00000      0.00000      4.39165         0.000000      0.000000      0.000000
 -----------------------------------------------------------------------------------
    total drift:                                0.000000     -0.000000     -0.000000
```

The levels, in eV, are:

```
on the mesh  k = 0.2500 0.0000 0.0000  highest filled 6.2735  lowest empty 9.5482
on the mesh  k = 0.0000 0.0000 0.0000  highest filled 6.1301  lowest empty 8.9206
at an edge   k = 0.2500 0.0000 0.0000  highest filled 6.2736  lowest empty 9.5485
at an edge   k = 0.0000 0.0000 0.0000  highest filled 6.1301  lowest empty 8.9208
```

The gap is 8.9206 − 6.2736 = 2.6470 eV.

At a target of 10.00 GPa the points were:

```
point 1
DAV:   8    -0.228280780703E+03   -0.18878E-06   -0.64789E-07  1080   0.264E-02
   1 F= -.22828078E+03 E0= -.22828078E+03  d E =-.176161E-44
  in kB      95.29817    95.29817    97.30873     0.00000    -0.00000     0.00000
  largest force 12.6 meV/Å
point 2
DAV:   5    -0.228277623332E+03   -0.82307E-06   -0.70976E-06  1640   0.303E-02
   1 F= -.22827762E+03 E0= -.22827762E+03  d E =-.581503E-29
  in kB      97.26145    97.26145    97.47139     0.00000    -0.00000     0.00000
  largest force 1.9 meV/Å
```

The last point's cell, positions and forces are:

```
  volume of cell :      162.02
      direct lattice vectors                 reciprocal lattice vectors
     4.626098887 -0.000000000  0.000000000     0.216164856  0.124802838 -0.000000000
    -2.313049444  4.006319157  0.000000000     0.000000000  0.249605676 -0.000000000
     0.000000000  0.000000000  8.741791447    -0.000000000 -0.000000000  0.114393029

 POSITION                                       TOTAL-FORCE (eV/Angst)
 -----------------------------------------------------------------------------------
      0.83612      1.44820      7.55407        -0.000224     -0.000388      0.000177
     -1.47693      2.55812      7.55407        -0.000224      0.000388      0.000177
      2.95386      0.00000      7.55407         0.000448     -0.000000      0.000177
      2.89049      0.00000      3.10993         0.000909     -0.000000      0.001685
      0.86781      1.50309      3.10993        -0.000455     -0.000787      0.001685
     -1.44524      2.50323      3.10993        -0.000455      0.000787      0.001685
      1.47693      2.55812      1.18773         0.000224      0.000388     -0.000177
     -0.83612      1.44820      1.18773         0.000224     -0.000388     -0.000177
      1.67224      0.00000      1.18773        -0.000448     -0.000000     -0.000177
      1.73561      0.00000      5.63186        -0.000909     -0.000000     -0.001685
      1.44524      2.50323      5.63186         0.000455      0.000787     -0.001685
     -0.86781      1.50309      5.63186         0.000455     -0.000787     -0.001685
      2.31305      1.33544      6.59835         0.000000     -0.000000     -0.000691
      0.00000      2.67088      2.14344         0.000000     -0.000000      0.000691
      0.00000      2.67088      6.59835         0.000000     -0.000000     -0.000691
      2.31305      1.33544      2.14344         0.000000     -0.000000      0.000691
      0.00000      0.00000      0.00000         0.000000     -0.000000     -0.000000
      0.00000      0.00000      4.37090         0.000000     -0.000000     -0.000000
 -----------------------------------------------------------------------------------
    total drift:                               -0.000000      0.000000      0.000000
```

The levels, in eV, are:

```
on the mesh  k = 0.2500 0.0000 0.0000  highest filled 6.4141  lowest empty 9.8250
on the mesh  k = 0.0000 0.0000 0.0000  highest filled 6.2732  lowest empty 9.2089
at an edge   k = 0.2500 0.0000 0.0000  highest filled 6.4141  lowest empty 9.8248
at an edge   k = 0.0000 0.0000 0.0000  highest filled 6.2733  lowest empty 9.2087
```

The gap is 9.2087 − 6.4141 = 2.7946 eV.

At a target of 20.00 GPa the points were:

```
point 1
DAV:   8    -0.227811322189E+03    0.13317E-06   -0.13349E-06  1128   0.249E-02
   1 F= -.22781132E+03 E0= -.22781132E+03  d E =-.103250-119
  in kB     192.97536   192.97536   197.10377    -0.00000     0.00000    -0.00000
  largest force 19.7 meV/Å
point 2
DAV:   6    -0.227797910108E+03    0.79479E-07   -0.63941E-07  1088   0.247E-02
   1 F= -.22779791E+03 E0= -.22779791E+03  d E =-.234388E-93
  in kB     197.23542   197.23542   197.43470    -0.00000    -0.00000     0.00000
  largest force 1.3 meV/Å
```

The last point's cell, positions and forces are:

```
  volume of cell :      156.85
      direct lattice vectors                 reciprocal lattice vectors
     4.584622251 -0.000000000  0.000000000     0.218120479  0.125931917 -0.000000000
    -2.292311126  3.970399336  0.000000000     0.000000000  0.251863834 -0.000000000
     0.000000000  0.000000000  8.617087882    -0.000000000 -0.000000000  0.116048486

 POSITION                                       TOTAL-FORCE (eV/Angst)
 -----------------------------------------------------------------------------------
      0.82939      1.43654      7.45250        -0.000121     -0.000210      0.000843
     -1.46292      2.53386      7.45250        -0.000121      0.000210      0.000843
      2.92584     -0.00000      7.45250         0.000242     -0.000000      0.000843
      2.86326     -0.00000      3.07745         0.001212     -0.000000      0.000380
      0.86068      1.49075      3.07745        -0.000606     -0.001050      0.000380
     -1.43163      2.47965      3.07745        -0.000606      0.001050      0.000380
      1.46292      2.53386      1.16459         0.000121      0.000210     -0.000843
     -0.82939      1.43654      1.16459         0.000121     -0.000210     -0.000843
      1.65878     -0.00000      1.16459        -0.000242      0.000000     -0.000843
      1.72136     -0.00000      5.53964        -0.001212      0.000000     -0.000380
      1.43163      2.47965      5.53964         0.000606      0.001050     -0.000380
     -0.86068      1.49075      5.53964         0.000606     -0.001050     -0.000380
      2.29231      1.32347      6.50206         0.000000     -0.000000     -0.000429
      0.00000      2.64693      2.11503         0.000000      0.000000      0.000429
      0.00000      2.64693      6.50206         0.000000     -0.000000     -0.000429
      2.29231      1.32347      2.11503         0.000000      0.000000      0.000429
      0.00000      0.00000      0.00000         0.000000      0.000000      0.000000
      0.00000      0.00000      4.30854         0.000000      0.000000      0.000000
 -----------------------------------------------------------------------------------
    total drift:                                0.000000      0.000000     -0.000000
```

The levels, in eV, are:

```
on the mesh  k = 0.2500 0.0000 0.0000  highest filled 6.8506  lowest empty 10.6760
on the mesh  k = 0.0000 0.0000 0.0000  highest filled 6.7175  lowest empty 10.0951
at an edge   k = 0.2500 0.0000 0.0000  highest filled 6.8507  lowest empty 10.6757
at an edge   k = 0.0000 0.0000 0.0000  highest filled 6.7176  lowest empty 10.0949
```

The gap is 10.0949 − 6.8507 = 3.2442 eV.

Together, the points are:

| pressure (GPa) | volume (Å³/atom) | energy (meV/atom) | a, b, c (Å) | space group | gap (eV) | Pb–O (Å) | Si–O (Å) | Sn–O (Å) |
| --- | --- | --- | --- | --- | --- | --- | --- | --- |
| -2.945 | 9.467 | 1.09 | 4.6914, 4.6914, 8.9399 | P-31m | 2.102 | 2.1946 | 1.7760 | 2.0904 |
| 0.000 | 9.348 | 0.00 | 4.6750, 4.6750, 8.8897 | P-31m | 2.274 | 2.1817 | 1.7707 | 2.0804 |
| 2.962 | 9.237 | 1.05 | 4.6598, 4.6598, 8.8417 | P-31m | 2.439 | 2.1697 | 1.7658 | 2.0711 |
| 7.008 | 9.098 | 5.40 | 4.6399, 4.6399, 8.7833 | P-31m | 2.647 | 2.1553 | 1.7593 | 2.0593 |
| 10.009 | 9.001 | 10.53 | 4.6261, 4.6261, 8.7418 | P-31m | 2.795 | 2.1453 | 1.7547 | 2.0511 |
| 20.017 | 8.714 | 37.18 | 4.5846, 4.5846, 8.6171 | P-31m | 3.244 | 2.1163 | 1.7407 | 2.0268 |

By 20.02 GPa the crystal's lengths have changed by -2.31% on average, and its mean bond lengths by -3.00% for Pb–O, -1.70% for Si–O and -2.58% for Sn–O. The columns of bonds follow the same pairs of atoms at every pressure, those that at rest are within 1.2 times an atom's nearest distance and under 1 Å longer than the sum of the covalent radii, or else under 1.1 times that sum, counting only a cation's distances to anions.

The Birch–Murnaghan equation of third order is P = (3K/2)(x⁷ − x⁵)[1 + (3/4)(K′ − 4)(x² − 1)], with x = (V₀/V)^(1/3). With V₀ held at 9.348 Å³/atom, a fit to 6 points gives K = 241.9 ± 0.5 GPa and K′ = 4.68 ± 0.06, where the error bars are the standard errors of the fit. It returns the pressures -2.961 0.000 2.973 7.000 9.998 20.021 GPa, and misses none by more than 0.017. The same equation fitted to the energies, with V₀ free, gives V₀ = 9.349 Å³/atom, K = 242.3 GPa and K′ = 4.57. A single crystal under pressure has the same stress everywhere, so K should equal Reuss's bound from the elastic tensor, which is 240.9 GPa.

The parabola through the three points nearest to zero pressure gives the gap a slope of +57.1 ± 0.9 meV/GPa. Against the logarithm of the volume the slope, which is the gap's deformation potential, is -13.73 ± 0.05 eV. The error bar is the largest change as further points join the fit.

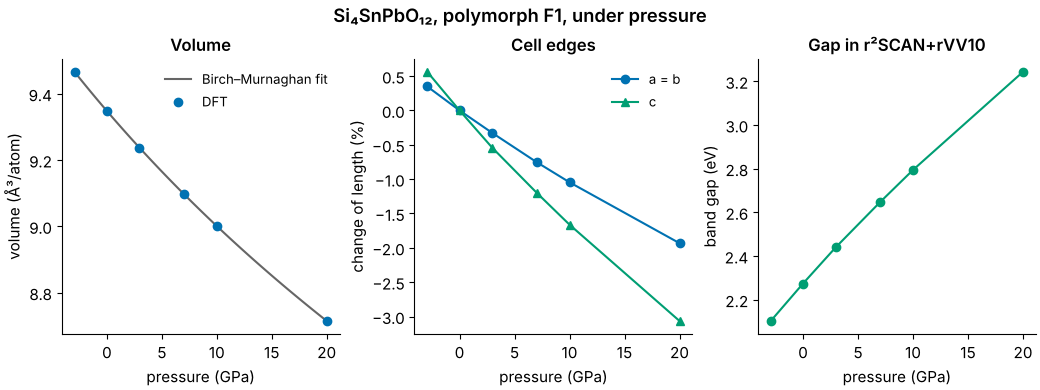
The volume of polymorph F1 against pressure (left), and the change in its cell's edges (middle) and its gap in DFT (right). That is the conventional P-31m cell of these runs, whose a, b and c at rest are 4.68, 4.68 and 8.89 Å. At 20.02 GPa the volume is 6.8% smaller than at rest.

### As a strained film

The (0 0 1) planes are the lattice's most widely spaced, with the normal (0.00, 0.00, 1.00), and are the one orientation tried for a film. That plane is stretched or squeezed equally in all directions, as a substrate would hold it, with a positive misfit for a stretch, while the atoms, the thickness and the tilt of the cell's third axis relax. The cell is bulk crystal, with no surface or interface.

At a misfit of -3.0% the points were:

```
point 1
DAV:   8    -0.227909893033E+03    0.38452E-06   -0.57846E-07  1088   0.256E-02
   1 F= -.22790989E+03 E0= -.22790989E+03  d E =-.302226E-21
  in kB     176.59304   176.59304   -12.12534     0.00000    -0.00000     0.00000
  largest force 31.1 meV/Å
point 2
DAV:   6    -0.227910565833E+03    0.72518E-07   -0.25369E-06  1176   0.522E-02
   1 F= -.22791057E+03 E0= -.22791057E+03  d E =-.186773E-11
  in kB     180.44390   180.44390    -2.22441     0.00000    -0.00000     0.00000
  largest force 2.4 meV/Å
```

The last point's cell, positions and forces are:

```
  volume of cell :      161.90
      direct lattice vectors                 reciprocal lattice vectors
     4.534795282  0.000000029  0.000000000     0.220517120  0.127315621 -0.000000000
    -2.267397666  3.927247901  0.000000000    -0.000000002  0.254631238  0.000000000
     0.000000000  0.000000000  9.090971859     0.000000000 -0.000000000  0.109999241

 POSITION                                       TOTAL-FORCE (eV/Angst)
 -----------------------------------------------------------------------------------
      0.81745      1.41587      7.84479        -0.000067     -0.000116      0.002424
     -1.44995      2.51138      7.84479        -0.000067      0.000116      0.002424
      2.89989      0.00000      7.84479         0.000134      0.000000      0.002424
      2.84832      0.00000      3.21033        -0.000250     -0.000000      0.002052
      0.84324      1.46053      3.21033         0.000125      0.000217      0.002052
     -1.42416      2.46672      3.21033         0.000125     -0.000217      0.002052
      1.44995      2.51138      1.24618         0.000067      0.000116     -0.002424
     -0.81745      1.41587      1.24618         0.000067     -0.000116     -0.002424
      1.63490      0.00000      1.24618        -0.000134     -0.000000     -0.002424
      1.68647      0.00000      5.88064         0.000250      0.000000     -0.002052
      1.42416      2.46672      5.88064        -0.000125     -0.000217     -0.002052
     -0.84324      1.46053      5.88064        -0.000125      0.000217     -0.002052
      2.26740      1.30908      6.86705         0.000000      0.000000      0.000464
     -0.00000      2.61817      2.22392         0.000000      0.000000     -0.000464
     -0.00000      2.61817      6.86705         0.000000      0.000000      0.000464
      2.26740      1.30908      2.22392         0.000000     -0.000000     -0.000464
      0.00000      0.00000      0.00000         0.000000     -0.000000      0.000000
      0.00000      0.00000      4.54549         0.000000     -0.000000      0.000000
 -----------------------------------------------------------------------------------
    total drift:                               -0.000000      0.000000     -0.000000
```

The levels, in eV, are:

```
on the mesh  k = 0.5000 0.0000 0.0000  highest filled 6.4031  lowest empty 9.7115
on the mesh  k = 0.0000 0.0000 0.0000  highest filled 6.0858  lowest empty 9.0211
at an edge   k = 0.2500 0.0000 0.0000  highest filled 6.2116  lowest empty 9.6136
at an edge   k = 0.0000 0.0000 0.0000  highest filled 6.0857  lowest empty 9.0211
```

The gap is 9.0211 − 6.4031 = 2.6180 eV.

At a misfit of -1.5% the points were:

```
point 1
DAV:   8    -0.228331683158E+03    0.33934E-06   -0.16183E-06  1200   0.216E-02
   1 F= -.22833168E+03 E0= -.22833168E+03  d E =-.143295E-47
  in kB      82.86470    82.86470    -7.03271     0.00000     0.00000    -0.00000
  largest force 17.8 meV/Å
point 2
DAV:   6    -0.228331930584E+03   -0.53871E-06   -0.38261E-06  1240   0.535E-02
   1 F= -.22833193E+03 E0= -.22833193E+03  d E =-.155014E-88
  in kB      84.32481    84.32481    -2.70354     0.00000     0.00000     0.00000
  largest force 2.8 meV/Å
```

The last point's cell, positions and forces are:

```
  volume of cell :      165.07
      direct lattice vectors                 reciprocal lattice vectors
     4.604921018  0.000000000  0.000000000     0.217158991  0.125376802 -0.000000000
    -2.302460509  3.987978584  0.000000000    -0.000000000  0.250753603  0.000000000
     0.000000000  0.000000000  8.988588608     0.000000000 -0.000000000  0.111252171

 POSITION                                       TOTAL-FORCE (eV/Angst)
 -----------------------------------------------------------------------------------
      0.83119      1.43966      7.75836        -0.000529     -0.000917      0.002538
     -1.47127      2.54832      7.75836        -0.000529      0.000917      0.002538
      2.94254      0.00000      7.75836         0.001059      0.000000      0.002538
      2.88399      0.00000      3.17877         0.000855      0.000000      0.002072
      0.86046      1.49037      3.17877        -0.000428     -0.000741      0.002072
     -1.44200      2.49761      3.17877        -0.000428      0.000741      0.002072
      1.47127      2.54832      1.23022         0.000529      0.000917     -0.002538
     -0.83119      1.43966      1.23022         0.000529     -0.000917     -0.002538
      1.66238      0.00000      1.23022        -0.001059     -0.000000     -0.002538
      1.72093      0.00000      5.80981        -0.000855     -0.000000     -0.002072
      1.44200      2.49761      5.80981         0.000428      0.000741     -0.002072
     -0.86046      1.49037      5.80981         0.000428     -0.000741     -0.002072
      2.30246      1.32933      6.78867         0.000000      0.000000      0.000026
      0.00000      2.65865      2.19992         0.000000      0.000000     -0.000026
      0.00000      2.65865      6.78867         0.000000      0.000000      0.000026
      2.30246      1.32933      2.19992         0.000000      0.000000     -0.000026
      0.00000      0.00000      0.00000         0.000000      0.000000      0.000000
      0.00000      0.00000      4.49429         0.000000      0.000000      0.000000
 -----------------------------------------------------------------------------------
    total drift:                               -0.000000      0.000000      0.000000
```

The levels, in eV, are:

```
on the mesh  k = 0.5000 0.0000 0.0000  highest filled 6.1493  lowest empty 9.3587
on the mesh  k = 0.0000 0.0000 0.0000  highest filled 5.8721  lowest empty 8.6111
at an edge   k = 0.2500 0.0000 0.0000  highest filled 6.0629  lowest empty 9.2351
at an edge   k = 0.0000 0.0000 0.0000  highest filled 5.8721  lowest empty 8.6110
```

The gap is 8.6110 − 6.1493 = 2.4617 eV.

At a misfit of +1.5% the points were:

```
point 1
DAV:   8    -0.228339989903E+03    0.45541E-06   -0.15129E-06  1192   0.373E-02
   1 F= -.22833999E+03 E0= -.22833999E+03  d E =-.401606E-68
  in kB     -80.09511   -80.09511     2.13132     0.00000     0.00000    -0.00000
  largest force 10.9 meV/Å
point 2
DAV:   6    -0.228340444062E+03    0.82356E-06   -0.36616E-06  1264   0.509E-02
   1 F= -.22834044E+03 E0= -.22834044E+03  d E =-.202659E-35
  in kB     -81.61728   -81.61728    -2.58776     0.00000     0.00000     0.00000
  largest force 1.5 meV/Å
```

The last point's cell, positions and forces are:

```
  volume of cell :      171.51
      direct lattice vectors                 reciprocal lattice vectors
     4.745172375  0.000000000  0.000000000     0.210740500  0.121671085 -0.000000000
    -2.372586187  4.109439822  0.000000000     0.000000000  0.243342169  0.000000000
     0.000000000  0.000000000  8.795180227     0.000000000 -0.000000000  0.113698637

 POSITION                                       TOTAL-FORCE (eV/Angst)
 -----------------------------------------------------------------------------------
      0.85715      1.48463      7.59455         0.000409      0.000709     -0.000808
     -1.51544      2.62481      7.59455         0.000409     -0.000709     -0.000808
      3.03087      0.00000      7.59455        -0.000818     -0.000000     -0.000808
      2.95905      0.00000      3.11651        -0.000600     -0.000000     -0.001416
      0.89306      1.54683      3.11651         0.000300      0.000520     -0.001416
     -1.47952      2.56261      3.11651         0.000300     -0.000520     -0.001416
      1.51544      2.62481      1.20063        -0.000409     -0.000709      0.000808
     -0.85715      1.48463      1.20063        -0.000409      0.000709      0.000808
      1.71430      0.00000      1.20063         0.000818     -0.000000      0.000808
      1.78613      0.00000      5.67867         0.000600      0.000000      0.001416
      1.47952      2.56261      5.67867        -0.000300     -0.000520      0.001416
     -0.89306      1.54683      5.67867        -0.000300      0.000520      0.001416
      2.37259      1.36981      6.64107         0.000000      0.000000     -0.000157
      0.00000      2.73963      2.15411         0.000000     -0.000000      0.000157
      0.00000      2.73963      6.64107         0.000000     -0.000000     -0.000157
      2.37259      1.36981      2.15411         0.000000     -0.000000      0.000157
      0.00000      0.00000      0.00000         0.000000      0.000000     -0.000000
      0.00000      0.00000      4.39759         0.000000      0.000000     -0.000000
 -----------------------------------------------------------------------------------
    total drift:                                0.000000     -0.000000      0.000000
```

The levels, in eV, are:

```
on the mesh  k = 0.2500 0.0000 0.0000  highest filled 5.7892  lowest empty 8.4700
on the mesh  k = 0.0000 0.0000 0.0000  highest filled 5.6712  lowest empty 7.7816
at an edge   k = 0.2500 0.0000 0.0000  highest filled 5.7891  lowest empty 8.4698
at an edge   k = 0.0000 0.0000 0.0000  highest filled 5.6711  lowest empty 7.7814
```

The gap is 7.7814 − 5.7892 = 1.9922 eV.

At a misfit of +3.0% the points were:

```
point 1
DAV:   8    -0.227974173918E+03    0.64552E-06   -0.15602E-06  1152   0.332E-02
   1 F= -.22797417E+03 E0= -.22797417E+03  d E =-.247877-148
  in kB    -149.80454  -149.80454     6.71068    -0.00000     0.00000     0.00000
  largest force 20.2 meV/Å
point 2
DAV:   8    -0.227975665185E+03    0.10230E-06   -0.37876E-07   936   0.191E-02
   1 F= -.22797567E+03 E0= -.22797567E+03  d E =-.168686E-55
  in kB    -152.70508  -152.70508    -2.74002    -0.00000     0.00000     0.00000
  largest force 2.1 meV/Å
```

The last point's cell, positions and forces are:

```
  volume of cell :      174.79
      direct lattice vectors                 reciprocal lattice vectors
     4.815298111  0.000000029  0.000000000     0.207671462  0.119899176 -0.000000000
    -2.407649080  4.170170476  0.000000000    -0.000000001  0.239798349  0.000000000
     0.000000000  0.000000000  8.704542771     0.000000000 -0.000000000  0.114882542

 POSITION                                       TOTAL-FORCE (eV/Angst)
 -----------------------------------------------------------------------------------
      0.86945      1.50593      7.51756         0.000337      0.000583     -0.000815
     -1.53820      2.66424      7.51756         0.000337     -0.000583     -0.000815
      3.07640      0.00000      7.51756        -0.000674     -0.000000     -0.000815
      2.99809      0.00000      3.08583        -0.000484     -0.000000     -0.002019
      0.90860      1.57375      3.08583         0.000242      0.000419     -0.002019
     -1.49905      2.59642      3.08583         0.000242     -0.000419     -0.002019
      1.53820      2.66424      1.18698        -0.000337     -0.000583      0.000815
     -0.86945      1.50593      1.18698        -0.000337      0.000583      0.000815
      1.73889      0.00000      1.18698         0.000674      0.000000      0.000815
      1.81721      0.00000      5.61871         0.000484      0.000000      0.002019
      1.49905      2.59642      5.61871        -0.000242     -0.000419      0.002019
     -0.90860      1.57375      5.61871        -0.000242      0.000419      0.002019
      2.40765      1.39006      6.57222        -0.000000     -0.000000     -0.001029
     -0.00000      2.78011      2.13232        -0.000000     -0.000000      0.001029
     -0.00000      2.78011      6.57222        -0.000000     -0.000000     -0.001029
      2.40765      1.39006      2.13232        -0.000000     -0.000000      0.001029
      0.00000      0.00000      0.00000        -0.000000     -0.000000     -0.000000
      0.00000      0.00000      4.35227        -0.000000     -0.000000     -0.000000
 -----------------------------------------------------------------------------------
    total drift:                               -0.000000      0.000000      0.000000
```

The levels, in eV, are:

```
on the mesh  k = 0.2500 0.0000 0.0000  highest filled 5.6568  lowest empty 8.0874
on the mesh  k = 0.0000 0.0000 0.0000  highest filled 5.5646  lowest empty 7.3664
at an edge   k = 0.2500 0.0000 0.0000  highest filled 5.6567  lowest empty 8.0876
at an edge   k = 0.0000 0.0000 0.0000  highest filled 5.5645  lowest empty 7.3666
```

The gap is 7.3664 − 5.6568 = 1.7096 eV.

The stress that the unstrained cell keeps does work on any strain, which would favour one sign. So the strain energy is the energy less V₀ σ₀:ε, where ε is the whole strain of the relaxed cell. Together, the points are:

| misfit (%) | energy (meV/atom) | strain energy (meV/atom) | from the elastic tensor (meV/atom) | mean tension in the plane (GPa) | strain along the normal (%) | space group | gap (eV) |
| --- | --- | --- | --- | --- | --- | --- | --- |
| -3.0 | 30.92 | 30.87 | 29.01 | -18.327 | 2.26 | P-31m | 2.618 |
| -1.5 | 7.51 | 7.49 | 7.25 | -8.709 | 1.11 | P-31m | 2.462 |
| 0.0 | 0.00 | 0.00 | 0.00 | 0.000 | 0.00 | P-31m | 2.274 |
| 1.5 | 7.04 | 7.06 | 7.25 | 7.897 | -1.06 | P-31m | 1.992 |
| 3.0 | 27.30 | 27.35 | 29.01 | 15.011 | -2.08 | P-31m | 1.710 |

The elastic tensor gives this plane a biaxial modulus M of 552.5 GPa, an energy of M e² per volume, and a strain along the normal of -0.73 e. The strain energies depart from that as the response stops being linear.

A strain can split a band edge or change which band it is, so the gap's slope is given for each side, from the unstrained point and the nearest other. For each 1% by which the misfit rises it is -125 ± 10 meV when squeezed and -187.9 ± 0.2 meV when stretched. The error bar is the change when the further point is used instead.

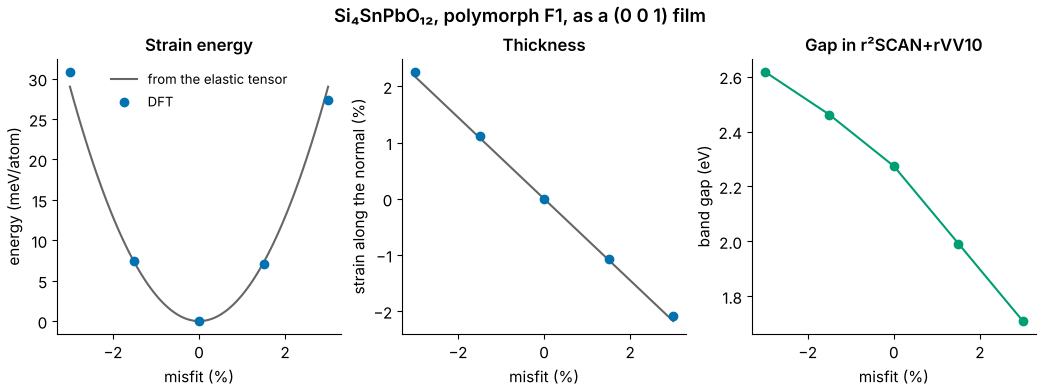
The strain energy of polymorph F1 when its (0 0 1) plane is stretched or squeezed equally in all directions (left), and its strain along the normal (middle) and its gap in DFT (right). The grey lines are what the elastic tensor predicts.

### How far to trust it

The error bars are those of the fits, and leave out the functional's error and the effect of temperature. These runs follow this polymorph alone, in its own cell and symmetry, so they would miss most transitions. These gaps are those of r²SCAN+rVV10, which are usually too small, so their changes mean more than their sizes.
